# Compression and biaxial strain: Lu6GeAu, polymorph F1

Lu6GeAu is treated as an alloy, with no charges.

## Compression and biaxial strain of Lu6GeAu, polymorph F1

The elastic constants hold for small strains. These calculations go further, to see how the crystal stiffens under pressure, which of its bonds give way, and what it would cost to hold it to a substrate.

This polymorph has several orderings, and the values are for one of them: F1-1, 32 atoms in Pmc21, standing for 87% of the weight at 300 K.

### The set-up

The settings and the unstrained structure are those of the elastic constants: VASP with plane waves up to 600 eV and r²SCAN+rVV10, in a cell of 32 atoms with a 6×5×4 k-mesh. In this calculation the cell at rest has no gap, so every cell's levels are filled by linear tetrahedra, whether or not its distortion opens one. There is no spin polarisation or spin–orbit coupling. Normal stresses first have the finite basis's offset taken off, which the strained cells put at 0.203 GPa, with tension positive, times the unstrained volume over the cell's own. The unstrained cell keeps a stress of 0.050 0.033 0.049 0.000 0.000 0.000 GPa, with tension positive and in the order xx, yy, zz, yz, xz, xy. All pressures, stresses and energies here are counted from the unstrained cell's. A relaxation starts from a guess in the open learned potential PET-OMat, as far as that stays near the start, and DFT takes it to forces under 10 meV/Å, or 20 after eight points. One that doesn't get there may end by repeating its best geometry. For each point the listings have VASP's last cycle, its energy in eV and its stress, and then the largest force. The stress is in kbar, in the order xx, yy, zz, xy, yz, zx, and is positive in compression, so a tenth of the mean of the first three is a pressure in GPa. The unstrained cell's last point was:

```
DAV:  14    -0.116277838606E+04    0.36380E-08   -0.58366E-08 16200   0.143E-03
   1 F= -.11627784E+04 E0= -.11627784E+04  d E =0.000000E+00
  in kB      -2.53601    -2.35982    -2.51844     0.00000     0.00000     0.00000
```

### Under pressure

At each pressure the cell and the atoms relax to the least enthalpy, E + PV. The cell keeps its atoms and whatever symmetry it has, so a transition that needs a larger or less symmetric one would not show. Space groups are those found within 0.01 Å.

At a target of 0.50 GPa the points were:

```
point 1
DAV:  21    -0.116276845909E+04   -0.12219E-05   -0.85006E-06 22665   0.591E-02
   1 F= -.11627685E+04 E0= -.11627685E+04  d E =0.000000E+00
  in kB       4.45285     4.53359     4.90931     0.00000     0.00000     0.00000
  largest force 12.3 meV/Å
point 2
DAV:  19    -0.116277562741E+04    0.14928E-05   -0.36592E-06 21150   0.938E-03
   1 F= -.11627756E+04 E0= -.11627756E+04  d E =0.000000E+00
  in kB       0.47611     0.70320     0.06605     0.00000     0.00000     0.00000
  largest force 11.7 meV/Å
point 3
DAV:  17    -0.116277296063E+04   -0.10256E-05   -0.45991E-06 20565   0.768E-03
   1 F= -.11627730E+04 E0= -.11627730E+04  d E =0.000000E+00
  in kB       1.36545     1.56650     1.38721     0.00000     0.00000     0.00000
  largest force 2.6 meV/Å
point 4
DAV:  15    -0.116276818988E+04    0.52448E-06   -0.88542E-06 26085   0.138E-02
   1 F= -.11627682E+04 E0= -.11627682E+04  d E =0.000000E+00
  in kB       2.98201     3.13494     2.87624     0.00000     0.00000     0.00000
  largest force 7.1 meV/Å
point 5
DAV:  15    -0.116276968073E+04   -0.10654E-05   -0.12025E-06 16440   0.946E-03
   1 F= -.11627697E+04 E0= -.11627697E+04  d E =0.000000E+00
  in kB       2.48230     2.63985     2.50144     0.00000     0.00000     0.00000
  largest force 2.3 meV/Å
```

The last point's cell, positions and forces are:

```
  volume of cell :      815.78
      direct lattice vectors                 reciprocal lattice vectors
     0.000000000  0.000000000  7.172310145     0.000000000  0.000000000  0.139425092
     9.131631168  0.000000000  0.000000000     0.109509460  0.000000000  0.000000000
     0.000000000 12.455682177  0.000000000     0.000000000  0.080284643  0.000000000

 POSITION                                       TOTAL-FORCE (eV/Angst)
 -----------------------------------------------------------------------------------
      4.56582      2.07841      2.57081        -0.000000      0.000121      0.000383
      0.00000     11.37280      4.37484        -0.000000      0.000960     -0.000051
      4.56582     10.37727      6.15696        -0.000000     -0.000121      0.000383
      0.00000      1.08289      0.78869        -0.000000     -0.000960     -0.000051
      6.37297      3.55099      4.22558        -0.000202      0.000476      0.000581
      2.77942      9.92981      3.93353        -0.000215     -0.000286     -0.000867
      6.37297      8.90470      0.63942        -0.000202     -0.000476      0.000581
      2.77942      2.52587      0.34737        -0.000215      0.000286     -0.000867
      4.56582     11.83476      1.46314        -0.000000     -0.000418      0.000031
      0.00000      2.07613      5.33320        -0.000000     -0.000666      0.000397
      4.56582      0.62092      5.04930        -0.000000      0.000418      0.000031
      0.00000     10.37955      1.74704        -0.000000      0.000666      0.000397
      1.75444      6.63991      3.35800        -0.000775     -0.000392      0.000143
      7.28282      0.57212      2.91625         0.000719      0.000620     -0.000364
      1.84881      0.57212      2.91625        -0.000719      0.000620     -0.000364
      7.37719      6.63991      3.35800         0.000775     -0.000392      0.000143
      1.75444      5.81577      6.94415        -0.000775      0.000392      0.000143
      7.28282     11.88357      6.50241         0.000719     -0.000620     -0.000364
      1.84881     11.88357      6.50241        -0.000719     -0.000620     -0.000364
      7.37719      5.81577      6.94415         0.000775      0.000392      0.000143
      2.75866      3.55099      4.22558         0.000202      0.000476      0.000581
      6.35221      9.92981      3.93353         0.000215     -0.000286     -0.000867
      2.75866      8.90470      0.63942         0.000202     -0.000476      0.000581
      6.35221      2.52587      0.34737         0.000215      0.000286     -0.000867
      0.00000      8.73957      5.72412        -0.000000      0.001091     -0.001001
      4.56582      7.24365      5.35853        -0.000000      0.000838      0.000366
      0.00000      3.71612      2.13797        -0.000000     -0.001091     -0.001001
      4.56582      5.21204      1.77238        -0.000000     -0.000838      0.000366
      0.00000      4.87461      4.89033        -0.000000     -0.002248      0.000519
      4.56582      7.94670      2.61949        -0.000000     -0.001929      0.000369
      0.00000      7.58108      1.30418        -0.000000      0.002248      0.000519
      4.56582      4.50898      6.20565        -0.000000      0.001929      0.000369
 -----------------------------------------------------------------------------------
    total drift:                                0.000000     -0.000000     -0.011374
```

At a target of 3.00 GPa the points were:

```
point 1
DAV:  20    -0.116240381938E+04   -0.14763E-05   -0.86695E-06 23220   0.255E-02
   1 F= -.11624038E+04 E0= -.11624038E+04  d E =0.000000E+00
  in kB      28.76718    28.19151    30.00771     0.00000     0.00000     0.00000
  largest force 42.9 meV/Å
point 2
DAV:  26    -0.116245020767E+04   -0.88356E-06   -0.99329E-07 16260   0.938E-03
   1 F= -.11624502E+04 E0= -.11624502E+04  d E =0.000000E+00
  in kB      26.70162    27.43257    26.39785     0.00000     0.00000     0.00000
  largest force 21.9 meV/Å
point 3
DAV:  18    -0.116244400226E+04   -0.63301E-06   -0.17616E-06 17025   0.148E-02
   1 F= -.11624440E+04 E0= -.11624440E+04  d E =0.000000E+00
  in kB      28.47038    28.58786    28.38279     0.00000     0.00000     0.00000
  largest force 12.3 meV/Å
point 4
DAV:  15    -0.116245616181E+04   -0.34127E-06   -0.13424E-06 16590   0.736E-03
   1 F= -.11624562E+04 E0= -.11624562E+04  d E =0.000000E+00
  in kB      27.39817    27.48973    27.65854     0.00000     0.00000     0.00000
  largest force 9.1 meV/Å
```

The last point's cell, positions and forces are:

```
  volume of cell :      786.06
      direct lattice vectors                 reciprocal lattice vectors
     0.000000000  0.000000000  7.056145158     0.000000000  0.000000000  0.141720440
     9.029805647  0.000000000  0.000000000     0.110744355  0.000000000  0.000000000
     0.000000000 12.337052397  0.000000000     0.000000000  0.081056639  0.000000000

 POSITION                                       TOTAL-FORCE (eV/Angst)
 -----------------------------------------------------------------------------------
      4.51490      2.06030      2.51112         0.000000      0.000463      0.003558
      0.00000     11.26997      4.30185         0.000000      0.001318     -0.002610
      4.51490     10.27675      6.03920         0.000000     -0.000463      0.003558
      0.00000      1.06708      0.77378         0.000000     -0.001318     -0.002610
      6.32372      3.50218      4.14819         0.001900      0.002994      0.000919
      2.72560      9.82213      3.85297         0.006227      0.003724     -0.005505
      6.32372      8.83487      0.62012         0.001900     -0.002994      0.000919
      2.72560      2.51492      0.32489         0.006227     -0.003724     -0.005505
      4.51490     11.70499      1.44538         0.000000     -0.003402      0.001755
      0.00000      2.01464      5.21814         0.000000      0.001292      0.005122
      4.51490      0.63206      4.97345         0.000000      0.003402      0.001755
      0.00000     10.32241      1.69007         0.000000     -0.001292      0.005122
      1.74962      6.55957      3.34697        -0.000161     -0.000686      0.000227
      7.17399      0.56251      2.85755         0.002667     -0.001498      0.001743
      1.85582      0.56251      2.85755        -0.002667     -0.001498      0.001743
      7.28018      6.55957      3.34697         0.000161     -0.000686      0.000227
      1.74962      5.77749      6.87504        -0.000161      0.000686      0.000227
      7.17399     11.77454      6.38563         0.002667      0.001498      0.001743
      1.85582     11.77454      6.38563        -0.002667      0.001498      0.001743
      7.28018      5.77749      6.87504         0.000161      0.000686      0.000227
      2.70609      3.50218      4.14819        -0.001900      0.002994      0.000919
      6.30421      9.82213      3.85297        -0.006227      0.003724     -0.005505
      2.70609      8.83487      0.62012        -0.001900     -0.002994      0.000919
      6.30421      2.51492      0.32489        -0.006227     -0.003724     -0.005505
      0.00000      8.64050      5.61105         0.000000      0.006040     -0.003593
      4.51490      7.20547      5.29172         0.000000     -0.001529      0.002324
      0.00000      3.69655      2.08297         0.000000     -0.006040     -0.003593
      4.51490      5.13158      1.76365         0.000000      0.001529      0.002324
      0.00000      4.79821      4.86734         0.000000     -0.001923      0.000252
      4.51490      7.84908      2.55197         0.000000     -0.001403     -0.001574
      0.00000      7.53884      1.33926         0.000000      0.001923      0.000252
      4.51490      4.48797      6.08004         0.000000      0.001403     -0.001574
 -----------------------------------------------------------------------------------
    total drift:                                0.000000     -0.000000     -0.003801
```

Together, the points are:

| pressure (GPa) | volume (Å³/atom) | energy (meV/atom) | a, b, c (Å) | space group | Au–Lu (Å) | Ge–Lu (Å) | Lu–Lu (Å) |
| --- | --- | --- | --- | --- | --- | --- | --- |
| 0.000 | 25.696 | 0.00 | 9.1543, 12.4843, 7.1948 | Pmc21 | 2.9652 | 2.9884 | 3.3898 |
| 0.503 | 25.493 | 0.27 | 9.1316, 12.4557, 7.1723 | Pmc21 | 2.9598 | 2.9806 | 3.3780 |
| 3.008 | 24.564 | 10.07 | 9.0298, 12.3371, 7.0561 | Pmc21 | 2.9372 | 2.9444 | 3.3228 |

By 3.01 GPa the crystal's lengths have changed by -1.49% on average, and its mean bond lengths by -0.95% for Au–Lu, -1.47% for Ge–Lu and -1.98% for Lu–Lu. The columns of bonds follow the same pairs of atoms at every pressure, those that at rest are within 1.2 times an atom's nearest distance and under 1 Å longer than the sum of the covalent radii.

The Birch–Murnaghan equation of third order is P = (3K/2)(x⁷ − x⁵)[1 + (3/4)(K′ − 4)(x² − 1)], with x = (V₀/V)^(1/3). With V₀ held at 25.696 Å³/atom, a fit to 3 points gives K = 62.9 GPa and K′ = 2.71. It returns the pressures 0.000 0.503 3.008 GPa, and misses none by more than 0.000. A single crystal under pressure has the same stress everywhere, so K should equal Reuss's bound from the elastic tensor, which is 62.3 GPa.

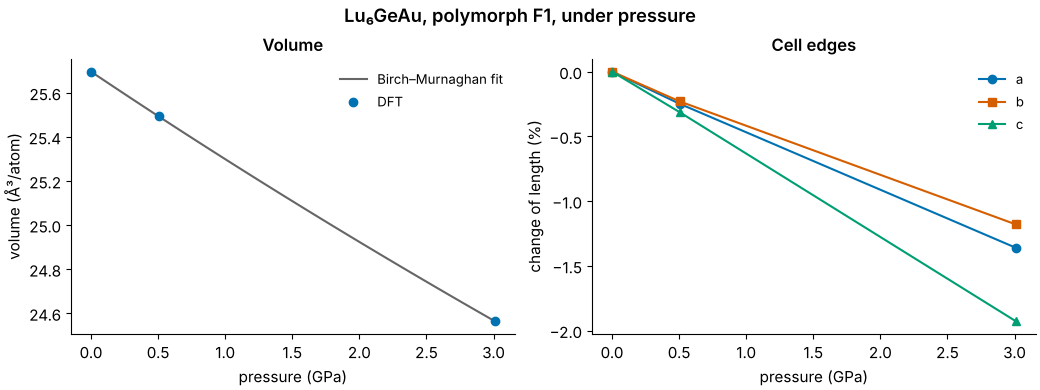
The volume of polymorph F1 against pressure (left), and the change in its cell's edges (right). That is the conventional Pmc21 cell of these runs, whose a, b and c at rest are 9.15, 12.48 and 7.19 Å. At 3.01 GPa the volume is 4.4% smaller than at rest.

### As a strained film

The (0 1 0) planes are the lattice's most widely spaced, with the normal (0.00, 1.00, 0.00), and are the one orientation tried for a film. That plane is stretched or squeezed equally in all directions, as a substrate would hold it, with a positive misfit for a stretch, while the atoms, the thickness and the tilt of the cell's third axis relax. The cell is bulk crystal, with no surface or interface.

At a misfit of -2.0% the points were:

```
point 1
DAV:  56    -0.116254161526E+04    0.13724E-05   -0.11844E-06 16335   0.671E-03
   1 F= -.11625416E+04 E0= -.11625416E+04  d E =0.000000E+00
  in kB      16.55972   -11.25285    11.46737     0.00000     0.00000     0.00000
  largest force 64.3 meV/Å
point 2
DAV:  24    -0.116254008192E+04   -0.56566E-06   -0.12721E-06 16200   0.543E-03
   1 F= -.11625401E+04 E0= -.11625401E+04  d E =0.000000E+00
  in kB      25.37384     5.63918    22.65108     0.00000     0.00000     0.00000
  largest force 48.2 meV/Å
point 3
DAV:  31    -0.116255196351E+04    0.14822E-05   -0.32566E-07 16200   0.311E-03
   1 F= -.11625520E+04 E0= -.11625520E+04  d E =0.000000E+00
  in kB      22.28559    -0.97977    19.11458     0.00000     0.00000     0.00000
  largest force 9.5 meV/Å
point 4
DAV:  20    -0.116255240912E+04   -0.11337E-05   -0.50670E-07 16200   0.391E-03
   1 F= -.11625524E+04 E0= -.11625524E+04  d E =0.000000E+00
  in kB      22.18395    -1.85854    19.17104     0.00000     0.00000     0.00000
  largest force 6.8 meV/Å
point 5
DAV:  19    -0.116255248376E+04    0.13722E-05   -0.63991E-07 16170   0.398E-03
   1 F= -.11625525E+04 E0= -.11625525E+04  d E =0.000000E+00
  in kB      21.98062    -2.58796    18.85340     0.00000     0.00000     0.00000
  largest force 2.1 meV/Å
```

The last point's cell, positions and forces are:

```
  volume of cell :      801.58
      direct lattice vectors                 reciprocal lattice vectors
     0.000000000  0.000000000  7.050903600     0.000000000  0.000000000  0.141825794
     8.971220600  0.000000000  0.000000000     0.111467552  0.000000000  0.000000000
     0.000000000 12.672235740  0.000000000     0.000000000  0.078912673  0.000000000

 POSITION                                       TOTAL-FORCE (eV/Angst)
 -----------------------------------------------------------------------------------
      4.48561      2.09214      2.51246         0.000000     -0.001419      0.000080
      0.00000     11.56298      4.29295         0.000000     -0.000978     -0.000952
      4.48561     10.58010      6.03792         0.000000      0.001419      0.000080
      0.00000      1.10925      0.76750        -0.000000      0.000978     -0.000952
      6.27826      3.59779      4.13503         0.000950     -0.001921      0.000186
      2.72145     10.09272      3.83892        -0.001094     -0.001272      0.000874
      6.27826      9.07445      0.60958         0.000950      0.001921      0.000186
      2.72145      2.57951      0.31347        -0.001094      0.001272      0.000874
      4.48561     12.03114      1.44218         0.000000      0.000153     -0.001812
      0.00000      2.07668      5.22061         0.000000      0.000871      0.000950
      4.48561      0.64110      4.96764         0.000000     -0.000153     -0.001812
      0.00000     10.59555      1.69516         0.000000     -0.000871      0.000950
      1.73456      6.72788      3.35481        -0.000006      0.001794     -0.000018
      7.13828      0.58431      2.86356         0.000319     -0.001234      0.000095
      1.83294      0.58431      2.86356        -0.000319     -0.001234      0.000095
      7.23666      6.72788      3.35481         0.000006      0.001794     -0.000018
      1.73456      5.94436      6.88026        -0.000006     -0.001794     -0.000018
      7.13828     12.08793      6.38901         0.000319      0.001234      0.000095
      1.83294     12.08793      6.38901        -0.000319      0.001234      0.000095
      7.23666      5.94436      6.88026         0.000006     -0.001794     -0.000018
      2.69296      3.59779      4.13503        -0.000950     -0.001921      0.000186
      6.24977     10.09272      3.83892         0.001094     -0.001272      0.000874
      2.69296      9.07445      0.60958        -0.000950      0.001921      0.000186
      6.24977      2.57951      0.31347         0.001094      0.001272      0.000874
      0.00000      8.89346      5.60362         0.000000     -0.000118      0.000143
      4.48561      7.39777      5.28935         0.000000      0.000614     -0.001299
      0.00000      3.77878      2.07817        -0.000000      0.000118      0.000143
      4.48561      5.27447      1.76390         0.000000     -0.000614     -0.001299
      0.00000      4.88787      4.87620        -0.000000     -0.001051     -0.000804
      4.48561      8.02780      2.54321        -0.000000      0.000201      0.001420
      0.00000      7.78436      1.35075        -0.000000      0.001051     -0.000804
      4.48561      4.64443      6.06866         0.000000     -0.000201      0.001420
 -----------------------------------------------------------------------------------
    total drift:                               -0.000000      0.000000     -0.009236
```

At a misfit of +2.0% the points were:

```
point 1
DAV:  29    -0.116253484120E+04   -0.68932E-06   -0.59608E-06 22560   0.913E-03
   1 F= -.11625348E+04 E0= -.11625348E+04  d E =0.000000E+00
  in kB     -17.51640     6.68988   -13.24010     0.00000     0.00000     0.00000
  largest force 123.8 meV/Å
point 2
DAV:  22    -0.116253840679E+04    0.58918E-06   -0.93280E-06 25635   0.103E-02
   1 F= -.11625384E+04 E0= -.11625384E+04  d E =0.000000E+00
  in kB     -26.51288    -8.54364   -25.43065     0.00000     0.00000     0.00000
  largest force 90.5 meV/Å
point 3
DAV:  33    -0.116255372096E+04    0.33891E-06   -0.89996E-06 22470   0.108E-02
   1 F= -.11625537E+04 E0= -.11625537E+04  d E =0.000000E+00
  in kB     -28.73796    -8.37380   -26.90069     0.00000     0.00000     0.00000
  largest force 29.2 meV/Å
point 4
DAV:  27    -0.116251741591E+04    0.12285E-05   -0.14288E-07 16200   0.749E-03
   1 F= -.11625174E+04 E0= -.11625174E+04  d E =0.000000E+00
  in kB     -18.23467     9.99733   -16.17389     0.00000     0.00000     0.00000
  largest force 82.6 meV/Å
point 5
DAV:  21    -0.116255360105E+04    0.20445E-06   -0.65708E-06 24420   0.816E-03
   1 F= -.11625536E+04 E0= -.11625536E+04  d E =0.000000E+00
  in kB     -23.60461    -0.74272   -21.80521     0.00000     0.00000     0.00000
  largest force 11.2 meV/Å
point 6
DAV:  30    -0.116255368566E+04    0.64669E-06   -0.38902E-07 16200   0.967E-03
   1 F= -.11625537E+04 E0= -.11625537E+04  d E =0.000000E+00
  in kB     -17.06912     5.85322   -15.22241     0.00000     0.00000     0.00000
  largest force 12.4 meV/Å
point 7
DAV:  22    -0.116254144980E+04   -0.10009E-06   -0.15992E-06 16725   0.530E-03
   1 F= -.11625414E+04 E0= -.11625414E+04  d E =0.000000E+00
  in kB     -26.47317    -9.48028   -25.26033     0.00000     0.00000     0.00000
  largest force 17.2 meV/Å
point 8
DAV:  23    -0.116255259485E+04   -0.82108E-06   -0.81108E-07 16200   0.598E-03
   1 F= -.11625526E+04 E0= -.11625526E+04  d E =0.000000E+00
  in kB     -24.46920    -4.54145   -22.63671     0.00000     0.00000     0.00000
  largest force 6.0 meV/Å
point 9
DAV:  25    -0.116255473056E+04    0.15903E-05   -0.13029E-06 16530   0.892E-03
   1 F= -.11625547E+04 E0= -.11625547E+04  d E =0.000000E+00
  in kB     -24.49199    -3.36755   -22.72746     0.00000     0.00000     0.00000
  largest force 8.1 meV/Å
point 10
DAV:  17    -0.116255458828E+04   -0.15436E-05   -0.13666E-05 27300   0.133E-02
   1 F= -.11625546E+04 E0= -.11625546E+04  d E =0.000000E+00
  in kB     -23.43748    -0.97036   -21.37074     0.00000     0.00000     0.00000
  largest force 3.2 meV/Å
point 11
DAV:  23    -0.116255497660E+04    0.70443E-06   -0.93267E-06 27015   0.146E-02
   1 F= -.11625550E+04 E0= -.11625550E+04  d E =0.000000E+00
  in kB     -36.73554   -15.62788   -35.10318     0.00000     0.00000     0.00000
  largest force 39.2 meV/Å
point 12
DAV:  23    -0.116250998631E+04    0.15964E-05   -0.43311E-07 16245   0.982E-03
   1 F= -.11625100E+04 E0= -.11625100E+04  d E =0.000000E+00
  in kB     -18.53630    11.31360   -15.78088     0.00000     0.00000     0.00000
  largest force 61.3 meV/Å
point 13
DAV:  24    -0.116255186250E+04    0.28464E-07   -0.98691E-07 16290   0.596E-03
   1 F= -.11625519E+04 E0= -.11625519E+04  d E =0.000000E+00
  in kB     -22.38203     1.45866   -20.50340     0.00000     0.00000     0.00000
  largest force 19.9 meV/Å
point 14
DAV:  17    -0.116255333712E+04    0.12894E-05   -0.32699E-06 18675   0.725E-03
   1 F= -.11625533E+04 E0= -.11625533E+04  d E =0.000000E+00
  in kB     -23.39073    -0.41903   -21.46357     0.00000     0.00000     0.00000
  largest force 7.7 meV/Å
point 15
DAV:  18    -0.116255434234E+04   -0.14259E-05   -0.65273E-07 16200   0.579E-03
   1 F= -.11625543E+04 E0= -.11625543E+04  d E =0.000000E+00
  in kB     -23.22378    -0.72497   -21.17798     0.00000     0.00000     0.00000
  largest force 9.1 meV/Å
point 16
DAV:  21    -0.116255248417E+04    0.84977E-06   -0.67326E-07 16245   0.440E-03
   1 F= -.11625525E+04 E0= -.11625525E+04  d E =0.000000E+00
  in kB     -24.84469    -4.97453   -23.13322     0.00000     0.00000     0.00000
  largest force 19.9 meV/Å
point 17
DAV:  19    -0.116255485086E+04   -0.81648E-06   -0.26747E-06 19410   0.673E-03
   1 F= -.11625549E+04 E0= -.11625549E+04  d E =0.000000E+00
  in kB     -23.03303    -1.30372   -21.05404     0.00000     0.00000     0.00000
  largest force 6.2 meV/Å
point 18
DAV:  20    -0.116255415438E+04   -0.14319E-07   -0.59051E-07 16260   0.511E-03
   1 F= -.11625542E+04 E0= -.11625542E+04  d E =0.000000E+00
  in kB     -24.21881    -3.48871   -22.40903     0.00000     0.00000     0.00000
  largest force 10.4 meV/Å
point 19
DAV:  21    -0.116255488520E+04    0.94363E-06   -0.11944E-06 16800   0.447E-03
   1 F= -.11625549E+04 E0= -.11625549E+04  d E =0.000000E+00
  in kB     -23.50131    -2.06121   -21.57355     0.00000     0.00000     0.00000
  largest force 2.5 meV/Å
```

The last point's cell, positions and forces are:

```
  volume of cell :      842.36
      direct lattice vectors                 reciprocal lattice vectors
     0.000000000  0.000000000  7.338695600     0.000000000  0.000000000  0.136263998
     9.337392800  0.000000000  0.000000000     0.107096276  0.000000000  0.000000000
     0.000000000 12.292829385  0.000000000     0.000000000  0.081348237  0.000000000

 POSITION                                       TOTAL-FORCE (eV/Angst)
 -----------------------------------------------------------------------------------
      4.66870      2.07386      2.64984        -0.000000     -0.001617     -0.000367
      0.00000     11.21941      4.48452        -0.000000     -0.000427     -0.001252
      4.66870     10.21897      6.31919        -0.000000      0.001617     -0.000367
      0.00000      1.07342      0.81518        -0.000000      0.000427     -0.001252
      6.49200      3.52451      4.34572        -0.000558     -0.000683     -0.000097
      2.85794      9.80817      4.06084        -0.000287      0.000945     -0.000690
      6.49200      8.76832      0.67637        -0.000558      0.000683     -0.000097
      2.85794      2.48466      0.39149        -0.000287     -0.000945     -0.000690
      4.66870     11.69531      1.49297        -0.000000     -0.000002     -0.000007
      0.00000      2.10439      5.48519        -0.000000     -0.000375     -0.000113
      4.66870      0.59752      5.16232        -0.000000      0.000002     -0.000007
      0.00000     10.18844      1.81585        -0.000000      0.000375     -0.000113
      1.77955      6.58391      3.36949        -0.000972     -0.001135      0.002031
      7.47807      0.56659      2.98794         0.001160     -0.000096     -0.000186
      1.85932      0.56659      2.98794        -0.001160     -0.000096     -0.000186
      7.55784      6.58391      3.36949         0.000972     -0.001135      0.002031
      1.77955      5.70892      7.03884        -0.000972      0.001135      0.002031
      7.47807     11.72624      6.65729         0.001160      0.000096     -0.000186
      1.85932     11.72624      6.65729        -0.001160      0.000096     -0.000186
      7.55784      5.70892      7.03884         0.000972      0.001135      0.002031
      2.84539      3.52451      4.34572         0.000558     -0.000683     -0.000097
      6.47945      9.80817      4.06084         0.000287      0.000945     -0.000690
      2.84539      8.76832      0.67637         0.000558      0.000683     -0.000097
      6.47945      2.48466      0.39149         0.000287     -0.000945     -0.000690
      0.00000      8.61728      5.88174        -0.000000      0.001817      0.000363
      4.66870      7.10956      5.45668        -0.000000     -0.001134     -0.000459
      0.00000      3.67555      2.21239        -0.000000     -0.001817      0.000363
      4.66870      5.18327      1.78734        -0.000000      0.001134     -0.000459
      0.00000      4.89378      4.93032        -0.000000     -0.002124      0.001157
      4.66870      7.89757      2.71167        -0.000000     -0.001256     -0.001437
      0.00000      7.39905      1.26098        -0.000000      0.002124      0.001157
      4.66870      4.39526      6.38101        -0.000000      0.001256     -0.001437
 -----------------------------------------------------------------------------------
    total drift:                                0.000000     -0.000000      0.005003
```

The stress that the unstrained cell keeps does work on any strain, which would favour one sign. So the strain energy is the energy less V₀ σ₀:ε, where ε is the whole strain of the relaxed cell. Together, the points are:

| misfit (%) | energy (meV/atom) | strain energy (meV/atom) | from the elastic tensor (meV/atom) | mean tension in the plane (GPa) | strain along the normal (%) | space group |
| --- | --- | --- | --- | --- | --- | --- |
| -2.0 | 7.06 | 7.30 | 6.98 | -2.300 | 1.51 | Pmc21 |
| 0.0 | 0.00 | 0.00 | 0.00 | 0.000 | 0.00 | Pmc21 |
| 2.0 | 6.98 | 6.75 | 6.98 | 2.006 | -1.53 | Pmc21 |

The elastic tensor gives this plane a biaxial modulus M of 108.8 GPa, an energy of M e² per volume, and a strain along the normal of -0.76 e. The strain energies depart from that as the response stops being linear.

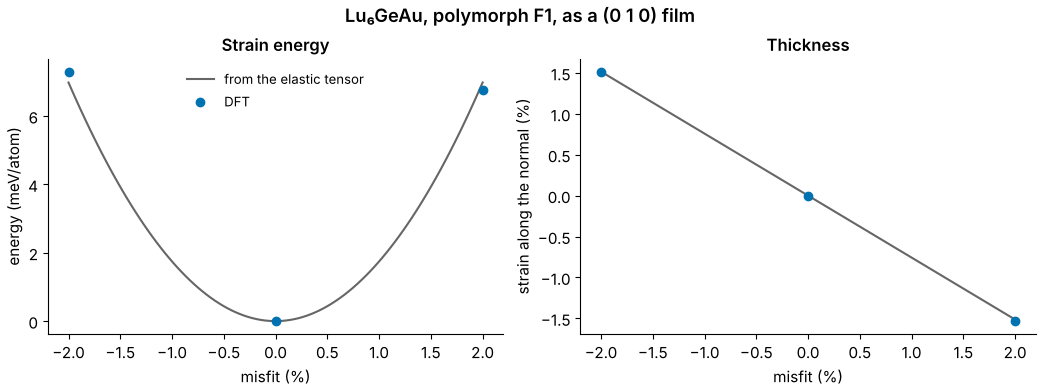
The strain energy of polymorph F1 when its (0 1 0) plane is stretched or squeezed equally in all directions (left), and its strain along the normal (right). The grey lines are what the elastic tensor predicts.

### Runs that are left out

The relaxation at 1.5 GPa did not finish, and is left out. Its last point was:

```
DAV:  49    -0.116269175244E+04   -0.38667E-06   -0.66297E-06 23295   0.111E-02
   1 F= -.11626918E+04 E0= -.11626918E+04  d E =0.000000E+00
  in kB      16.62002    16.57138    16.52555     0.00000     0.00000     0.00000
```

The last point's cell, positions and forces are:

```
  volume of cell :      802.99
      direct lattice vectors                 reciprocal lattice vectors
     0.000000000  0.000000000  7.128749679     0.000000000  0.000000000  0.140277053
     9.084902122  0.000000000  0.000000000     0.110072732  0.000000000  0.000000000
     0.000000000 12.398741236  0.000000000     0.000000000  0.080653349  0.000000000

 POSITION                                       TOTAL-FORCE (eV/Angst)
 -----------------------------------------------------------------------------------
      4.54245      2.07129      2.54993        -0.000000     -0.007393     -0.002771
      0.00000     11.32439      4.34829        -0.000000     -0.001440     -0.007014
      4.54245     10.32745      6.11430        -0.000000      0.007393     -0.002771
      0.00000      1.07435      0.78391        -0.000000      0.001440     -0.007014
      6.35062      3.52966      4.19867         0.003586     -0.012551     -0.009935
      2.75530      9.87980      3.90340        -0.004079     -0.021165     -0.005496
      6.35062      8.86908      0.63429         0.003586      0.012551     -0.009935
      2.75530      2.51894      0.33903        -0.004079      0.021165     -0.005496
      4.54245     11.77050      1.45865        -0.000000     -0.014526     -0.008271
      0.00000      2.04876      5.29020        -0.000000     -0.029538     -0.003113
      4.54245      0.62824      5.02303        -0.000000      0.014526     -0.008271
      0.00000     10.34998      1.72583        -0.000000      0.029538     -0.003113
      1.75163      6.60534      3.35161        -0.003004     -0.007809      0.011416
      7.23369      0.56783      2.89299        -0.009931     -0.006164     -0.000018
      1.85121      0.56783      2.89299         0.009931     -0.006164     -0.000018
      7.33328      6.60534      3.35161         0.003004     -0.007809      0.011416
      1.75163      5.79341      6.91599        -0.003004      0.007809      0.011416
      7.23369     11.83091      6.45736        -0.009931      0.006164     -0.000018
      1.85121     11.83091      6.45736         0.009931      0.006164     -0.000018
      7.33328      5.79341      6.91599         0.003004      0.007809      0.011416
      2.73428      3.52966      4.19867        -0.003586     -0.012551     -0.009935
      6.32960      9.87980      3.90340         0.004079     -0.021165     -0.005496
      2.73428      8.86908      0.63429        -0.003586      0.012551     -0.009935
      6.32960      2.51894      0.33903         0.004079      0.021165     -0.005496
      0.00000      8.69225      5.67778        -0.000000     -0.010377      0.004367
      4.54245      7.22281      5.33652        -0.000000      0.041919     -0.000279
      0.00000      3.70649      2.11341        -0.000000      0.010377      0.004367
      4.54245      5.17593      1.77214        -0.000000     -0.041919     -0.000279
      0.00000      4.84110      4.87869        -0.000000     -0.002902      0.020561
      4.54245      7.90243      2.59606        -0.000000      0.001957      0.004586
      0.00000      7.55764      1.31431        -0.000000      0.002902      0.020561
      4.54245      4.49631      6.16044        -0.000000     -0.001957      0.004586
 -----------------------------------------------------------------------------------
    total drift:                               -0.000000     -0.000000     -0.143657
```

### How far to trust it

These runs follow this polymorph alone, in its own cell and symmetry, so they would miss most transitions.
